# Absorption with the atoms in motion: ZrTa2In3F23, polymorph F2

The nominal charges in ZrTa2In3F23 are Zr +4, Ta +5, In +3 and F -1.

## Absorption with the atoms in motion, of ZrTa2In3F23 in polymorph F2

Structure: F2-1 (P1), 58 atoms; these results are for that ordering alone

Displacing a supercell's atoms lets light drive transitions that the static crystal forbids, by momentum or by symmetry, and it shifts and smears the allowed ones. So the independent-particle spectrum of the main supercell of 116 atoms, from the calculation of the gap against temperature, is compared at rest and as displaced for 300 K. Each is VASP's, in r²SCAN+rVV10 at the held density, on a 3×3×2 mesh of 9 distinct wave vectors, with Gaussians of 0.1 eV. It is used up to 9.53 eV, within which the empty bands cover every transition. The density comes from one wave vector and the mesh need not have the crystal's symmetry, so directions that should be alike can differ a little.

### At rest

The least gap on the mesh is 5.5313 eV. VASP printed these diagonal components:

```
  frequency dependent IMAGINARY DIELECTRIC FUNCTION (independent particle, no local field effects) density-density
     E(ev)      X         Y         Z
    4.500000    0.000000    0.000000    0.000000
    4.600000    0.000000    0.000000    0.000000
    4.700000    0.000000    0.000000    0.000000
    4.800000    0.000000    0.000000    0.000000
    4.900000    0.000000    0.000000    0.000000
    5.000000    0.000000    0.000000    0.000000
    5.100000    0.000000    0.000000    0.000000
    5.200000    0.000000    0.000000    0.000000
    5.300000    0.000000    0.000000    0.000000
    5.400000    0.000008    0.000036    0.000021
    5.500000    0.000146    0.000576    0.000296
    5.600000    0.000715    0.001526    0.001053
    5.700000    0.003084    0.004384    0.006841
    5.800000    0.009024    0.011816    0.025699
    5.900000    0.016745    0.017364    0.046807
    6.000000    0.034353    0.042298    0.095544
    6.100000    0.059739    0.085459    0.121721
    6.200000    0.109067    0.143890    0.146586
    6.300000    0.199816    0.214246    0.179498
    6.400000    0.257155    0.293416    0.251309
    6.500000    0.341801    0.356408    0.390156
    6.600000    0.420220    0.401194    0.515519
    6.700000    0.458598    0.476502    0.554640
    6.800000    0.514539    0.568377    0.574259
    6.900000    0.623945    0.719598    0.715023
    7.000000    0.767538    0.970330    0.833707
    7.100000    0.993030    1.149749    0.869894
    7.200000    1.330136    1.476529    0.955865
    7.300000    1.834171    1.922677    1.138417
    7.400000    2.227382    2.239098    1.415846
    7.500000    2.508976    2.334193    1.570833
    7.600000    2.859062    2.522205    1.821920
    7.700000    3.264588    2.877739    2.283996
    7.800000    3.531691    3.247020    2.817541
    7.900000    3.446207    3.336088    3.105131
    8.000000    3.190681    3.062616    3.230633
    8.100000    3.003183    2.752550    3.086034
    8.200000    2.801337    2.544958    2.820403
    8.300000    2.596590    2.377968    2.600881
    8.400000    2.379114    2.222095    2.487875
    8.500000    2.149310    2.051632    2.364386
    8.600000    1.988634    1.906732    2.167457
    8.700000    1.796997    1.807438    1.995186
    8.800000    1.574120    1.626033    1.701459
    8.900000    1.406347    1.428286    1.412323
    9.000000    1.325836    1.368247    1.328725
    9.100000    1.345763    1.356895    1.311835
    9.200000    1.304507    1.304006    1.261379
    9.300000    1.191263    1.251491    1.213482
    9.400000    1.198163    1.213700    1.249912
    9.500000    1.240842    1.249129    1.337273
```

### At 300 K, pattern 1, forward

The least gap on the mesh is 5.0322 eV. VASP printed these diagonal components:

```
  frequency dependent IMAGINARY DIELECTRIC FUNCTION (independent particle, no local field effects) density-density
     E(ev)      X         Y         Z
    4.500000    0.000000    0.000000    0.000000
    4.600000    0.000000    0.000000    0.000000
    4.700000    0.000000    0.000000    0.000000
    4.800000    0.000016    0.000001    0.000006
    4.900000    0.000616    0.000039    0.000290
    5.000000    0.003275    0.000281    0.002301
    5.100000    0.005834    0.001431    0.004985
    5.200000    0.025531    0.006025    0.018497
    5.300000    0.063092    0.017522    0.041505
    5.400000    0.073963    0.026421    0.046475
    5.500000    0.051369    0.034732    0.052799
    5.600000    0.099424    0.075559    0.084754
    5.700000    0.121796    0.113051    0.095853
    5.800000    0.158630    0.138786    0.115786
    5.900000    0.214486    0.193556    0.153104
    6.000000    0.273431    0.229462    0.195191
    6.100000    0.324224    0.267430    0.248732
    6.200000    0.352325    0.347437    0.287975
    6.300000    0.395842    0.449354    0.354192
    6.400000    0.471816    0.582388    0.481298
    6.500000    0.567462    0.702905    0.639925
    6.600000    0.747681    0.858750    0.780903
    6.700000    0.725148    0.905830    0.731146
    6.800000    0.700694    0.978787    0.764727
    6.900000    0.855895    1.052427    0.885368
    7.000000    1.100418    1.249237    1.062333
    7.100000    1.358731    1.527741    1.231445
    7.200000    1.626768    1.708421    1.331619
    7.300000    1.756301    1.886399    1.365043
    7.400000    1.853360    2.114133    1.470351
    7.500000    2.069482    2.235171    1.612582
    7.600000    2.311616    2.341224    1.786587
    7.700000    2.488537    2.440449    1.974436
    7.800000    2.615301    2.594810    2.206710
    7.900000    2.561328    2.592394    2.270069
    8.000000    2.486075    2.377031    2.233609
    8.100000    2.484347    2.258832    2.225305
    8.200000    2.523864    2.242641    2.223572
    8.300000    2.585379    2.249194    2.288271
    8.400000    2.494663    2.213979    2.278231
    8.500000    2.284903    2.113241    2.272531
    8.600000    2.099880    1.981837    2.252984
    8.700000    1.952013    1.879359    2.124691
    8.800000    1.830381    1.877963    1.974752
    8.900000    1.671156    1.787562    1.828454
    9.000000    1.499814    1.617869    1.700702
    9.100000    1.490664    1.568897    1.511745
    9.200000    1.492554    1.506552    1.420838
    9.300000    1.428752    1.380348    1.452263
    9.400000    1.375532    1.348675    1.518779
    9.500000    1.379762    1.373590    1.571520
```

### At 300 K, pattern 1, reversed

The least gap on the mesh is 4.7705 eV. VASP printed these diagonal components:

```
  frequency dependent IMAGINARY DIELECTRIC FUNCTION (independent particle, no local field effects) density-density
     E(ev)      X         Y         Z
    4.500000    0.000000    0.000000    0.000001
    4.600000    0.000011    0.000005    0.000049
    4.700000    0.000132    0.000058    0.000580
    4.800000    0.000323    0.000210    0.001867
    4.900000    0.000740    0.001420    0.004833
    5.000000    0.001828    0.004896    0.006499
    5.100000    0.004756    0.011077    0.011156
    5.200000    0.008332    0.018946    0.022587
    5.300000    0.013463    0.022167    0.039528
    5.400000    0.035253    0.046885    0.075174
    5.500000    0.066955    0.084771    0.100016
    5.600000    0.096230    0.119413    0.149921
    5.700000    0.099988    0.151016    0.217840
    5.800000    0.124881    0.190633    0.269247
    5.900000    0.219083    0.233716    0.306575
    6.000000    0.314339    0.287216    0.358235
    6.100000    0.388544    0.342295    0.416305
    6.200000    0.427081    0.465690    0.507112
    6.300000    0.520999    0.617045    0.659494
    6.400000    0.743069    0.766171    0.805210
    6.500000    0.861814    0.938837    0.878937
    6.600000    1.021829    1.169497    1.020022
    6.700000    1.288916    1.452540    1.091102
    6.800000    1.577377    1.487501    1.140382
    6.900000    1.764782    1.477171    1.332594
    7.000000    2.053934    1.649666    1.518699
    7.100000    2.311138    1.857817    1.638241
    7.200000    2.480913    2.042428    1.815687
    7.300000    2.418530    2.188132    1.959223
    7.400000    2.356250    2.310415    2.148372
    7.500000    2.395760    2.434631    2.408402
    7.600000    2.407674    2.577216    2.437745
    7.700000    2.470071    2.622442    2.348095
    7.800000    2.457928    2.533299    2.309416
    7.900000    2.325359    2.385271    2.372402
    8.000000    2.227248    2.235797    2.317356
    8.100000    2.165789    2.070364    2.076597
    8.200000    2.122670    1.952451    1.929082
    8.300000    1.983416    1.778458    1.903944
    8.400000    1.874708    1.677330    1.882632
    8.500000    1.755100    1.735801    1.768933
    8.600000    1.629598    1.668778    1.615708
    8.700000    1.544962    1.581372    1.576372
    8.800000    1.454140    1.535351    1.537987
    8.900000    1.429692    1.447067    1.433445
    9.000000    1.462608    1.378494    1.373851
    9.100000    1.452459    1.382659    1.340709
    9.200000    1.441873    1.417082    1.389883
    9.300000    1.423862    1.472508    1.464093
    9.400000    1.398213    1.578741    1.577116
    9.500000    1.363952    1.640219    1.730852
```

### At 300 K, pattern 2, forward

The least gap on the mesh is 4.8493 eV. VASP printed these diagonal components:

```
  frequency dependent IMAGINARY DIELECTRIC FUNCTION (independent particle, no local field effects) density-density
     E(ev)      X         Y         Z
    4.500000    0.000000    0.000000    0.000000
    4.600000    0.000000    0.000001    0.000000
    4.700000    0.000005    0.000050    0.000011
    4.800000    0.000040    0.000416    0.000100
    4.900000    0.000087    0.000630    0.000298
    5.000000    0.000473    0.001669    0.001864
    5.100000    0.001366    0.003518    0.003763
    5.200000    0.003393    0.004809    0.006408
    5.300000    0.007482    0.011328    0.015212
    5.400000    0.018277    0.024695    0.028691
    5.500000    0.028753    0.039042    0.046986
    5.600000    0.042073    0.059322    0.075923
    5.700000    0.067101    0.078928    0.147088
    5.800000    0.096976    0.113000    0.228072
    5.900000    0.134737    0.150864    0.277473
    6.000000    0.211770    0.209721    0.362372
    6.100000    0.244238    0.262785    0.398228
    6.200000    0.308660    0.325367    0.455446
    6.300000    0.397766    0.406506    0.539135
    6.400000    0.548749    0.539036    0.635039
    6.500000    0.761592    0.671223    0.688294
    6.600000    0.816288    0.823927    0.722043
    6.700000    0.959017    0.960095    0.801040
    6.800000    1.143514    1.019184    0.879614
    6.900000    1.254802    1.174954    0.992289
    7.000000    1.453451    1.323261    1.105739
    7.100000    1.684658    1.514629    1.238349
    7.200000    2.021255    1.793219    1.444772
    7.300000    2.294187    2.030482    1.638388
    7.400000    2.421398    2.257912    1.830733
    7.500000    2.559525    2.395036    2.043606
    7.600000    2.457097    2.371420    2.179914
    7.700000    2.393655    2.481545    2.253600
    7.800000    2.529111    2.633086    2.336143
    7.900000    2.511466    2.615451    2.407523
    8.000000    2.341538    2.480771    2.449387
    8.100000    2.319948    2.381274    2.435577
    8.200000    2.270717    2.367758    2.325841
    8.300000    2.136974    2.412674    2.215745
    8.400000    1.964976    2.394559    2.111720
    8.500000    1.821274    2.292383    1.960374
    8.600000    1.731883    2.175635    1.809089
    8.700000    1.621885    2.047621    1.702672
    8.800000    1.571633    1.918033    1.606768
    8.900000    1.572385    1.834928    1.583924
    9.000000    1.554123    1.830184    1.616776
    9.100000    1.454233    1.787215    1.612895
    9.200000    1.400346    1.634717    1.608216
    9.300000    1.450400    1.525685    1.681254
    9.400000    1.452579    1.507128    1.680099
    9.500000    1.433248    1.539959    1.615026
```

### At 300 K, pattern 2, reversed

The least gap on the mesh is 5.1222 eV. VASP printed these diagonal components:

```
  frequency dependent IMAGINARY DIELECTRIC FUNCTION (independent particle, no local field effects) density-density
     E(ev)      X         Y         Z
    4.500000    0.000000    0.000000    0.000000
    4.600000    0.000000    0.000000    0.000000
    4.700000    0.000000    0.000000    0.000000
    4.800000    0.000000    0.000000    0.000000
    4.900000    0.000000    0.000000    0.000008
    5.000000    0.000004    0.000019    0.000254
    5.100000    0.000068    0.000285    0.001528
    5.200000    0.000532    0.002590    0.005964
    5.300000    0.002776    0.008812    0.014754
    5.400000    0.007712    0.019555    0.031812
    5.500000    0.021231    0.034059    0.060638
    5.600000    0.043756    0.048405    0.089996
    5.700000    0.061411    0.077354    0.094999
    5.800000    0.097071    0.123177    0.116795
    5.900000    0.153322    0.195860    0.140809
    6.000000    0.202114    0.294681    0.170460
    6.100000    0.282764    0.477275    0.239048
    6.200000    0.387204    0.608213    0.316164
    6.300000    0.546013    0.591925    0.392264
    6.400000    0.822809    0.729323    0.502160
    6.500000    1.023929    0.964308    0.578211
    6.600000    1.155316    1.170732    0.648644
    6.700000    1.230353    1.197240    0.780345
    6.800000    1.334565    1.149395    0.955728
    6.900000    1.561312    1.169403    1.094551
    7.000000    1.791866    1.329015    1.251630
    7.100000    1.955933    1.598773    1.468265
    7.200000    2.183283    1.846362    1.659041
    7.300000    2.354763    2.038157    1.811922
    7.400000    2.352519    2.172720    1.982026
    7.500000    2.273219    2.271889    2.127181
    7.600000    2.290250    2.278473    2.231153
    7.700000    2.297608    2.343703    2.247468
    7.800000    2.256005    2.349769    2.239949
    7.900000    2.209011    2.230771    2.244435
    8.000000    2.217005    2.116423    2.246066
    8.100000    2.308352    2.055436    2.246592
    8.200000    2.362086    1.974989    2.241680
    8.300000    2.316685    1.945962    2.229104
    8.400000    2.197671    1.958813    2.143901
    8.500000    2.053504    1.916709    2.020672
    8.600000    1.892992    1.832583    1.909890
    8.700000    1.766696    1.731883    1.874691
    8.800000    1.677287    1.628408    1.860930
    8.900000    1.601315    1.632444    1.748061
    9.000000    1.500246    1.576686    1.603867
    9.100000    1.421379    1.460798    1.569298
    9.200000    1.367062    1.418982    1.513039
    9.300000    1.360672    1.427542    1.448699
    9.400000    1.371460    1.411513    1.439622
    9.500000    1.448244    1.436427    1.444366
```

### The onset and the weight

VASP's data file has the same curves more finely. Averaged over the three directions, over steps of 0.02 eV, and over each pair of arrangements, they are:

```
E (eV), at rest, pattern 1, pattern 2
4.66 0.0000 0.0001 0.0000
4.68 0.0000 0.0001 0.0000
4.70 0.0000 0.0001 0.0000
4.72 0.0000 0.0002 0.0000
4.74 0.0000 0.0002 0.0000
4.76 0.0000 0.0003 0.0000
4.78 0.0000 0.0003 0.0001
4.80 0.0000 0.0004 0.0001
4.82 0.0000 0.0005 0.0001
4.84 0.0000 0.0006 0.0001
4.86 0.0000 0.0008 0.0001
4.88 0.0000 0.0011 0.0002
4.90 0.0000 0.0013 0.0002
4.92 0.0000 0.0016 0.0002
4.94 0.0000 0.0020 0.0003
4.96 0.0000 0.0024 0.0004
4.98 0.0000 0.0028 0.0005
5.00 0.0000 0.0032 0.0007
5.02 0.0000 0.0036 0.0009
5.04 0.0000 0.0041 0.0011
5.06 0.0000 0.0047 0.0014
5.08 0.0000 0.0055 0.0016
5.10 0.0000 0.0066 0.0018
5.12 0.0000 0.0079 0.0020
5.14 0.0000 0.0096 0.0023
5.16 0.0000 0.0117 0.0027
5.18 0.0000 0.0141 0.0032
5.20 0.0000 0.0167 0.0040
5.22 0.0000 0.0194 0.0048
5.24 0.0000 0.0224 0.0059
5.26 0.0000 0.0256 0.0071
5.28 0.0000 0.0291 0.0085
5.30 0.0000 0.0329 0.0101
5.32 0.0000 0.0369 0.0119
5.34 0.0000 0.0410 0.0140
5.36 0.0000 0.0448 0.0163
5.38 0.0000 0.0480 0.0190
5.40 0.0000 0.0507 0.0218
5.42 0.0000 0.0528 0.0248
5.44 0.0001 0.0548 0.0280
5.46 0.0001 0.0573 0.0313
5.48 0.0002 0.0606 0.0348
5.50 0.0003 0.0652 0.0385
5.52 0.0005 0.0712 0.0424
5.54 0.0006 0.0786 0.0466
5.56 0.0008 0.0869 0.0510
5.58 0.0009 0.0956 0.0554
5.60 0.0011 0.1042 0.0599
5.62 0.0013 0.1120 0.0646
5.64 0.0018 0.1186 0.0695
5.66 0.0024 0.1241 0.0749
5.68 0.0034 0.1288 0.0810
5.70 0.0048 0.1333 0.0879
5.72 0.0066 0.1380 0.0954
5.74 0.0087 0.1435 0.1035
5.76 0.0110 0.1501 0.1120
5.78 0.0133 0.1578 0.1206
5.80 0.0155 0.1664 0.1292
5.82 0.0175 0.1758 0.1378
5.84 0.0194 0.1860 0.1464
5.86 0.0213 0.1969 0.1554
5.88 0.0238 0.2083 0.1651
5.90 0.0270 0.2201 0.1756
5.92 0.0314 0.2320 0.1872
5.94 0.0370 0.2438 0.1999
5.96 0.0434 0.2552 0.2135
5.98 0.0504 0.2660 0.2276
6.00 0.0574 0.2763 0.2419
6.02 0.0639 0.2864 0.2561
6.04 0.0700 0.2968 0.2704
6.06 0.0758 0.3076 0.2851
6.08 0.0821 0.3191 0.3008
6.10 0.0890 0.3313 0.3174
6.12 0.0969 0.3440 0.3350
6.14 0.1054 0.3571 0.3527
6.16 0.1144 0.3703 0.3699
6.18 0.1236 0.3839 0.3858
6.20 0.1332 0.3980 0.4001
6.22 0.1436 0.4134 0.4133
6.24 0.1552 0.4307 0.4266
6.26 0.1683 0.4506 0.4411
6.28 0.1827 0.4736 0.4583
6.30 0.1978 0.4996 0.4792
6.32 0.2129 0.5281 0.5039
6.34 0.2271 0.5579 0.5323
6.36 0.2406 0.5875 0.5634
6.38 0.2537 0.6156 0.5961
6.40 0.2674 0.6415 0.6295
6.42 0.2827 0.6654 0.6626
6.44 0.3002 0.6883 0.6949
6.46 0.3199 0.7117 0.7256
6.48 0.3411 0.7369 0.7544
6.50 0.3628 0.7652 0.7811
6.52 0.3835 0.7967 0.8057
6.54 0.4025 0.8308 0.8283
6.56 0.4191 0.8661 0.8494
6.58 0.4333 0.9008 0.8696
6.60 0.4456 0.9328 0.8895
6.62 0.4565 0.9609 0.9094
6.64 0.4667 0.9841 0.9293
6.66 0.4767 1.0030 0.9492
6.68 0.4867 1.0186 0.9689
6.70 0.4966 1.0324 0.9880
6.72 0.5064 1.0460 1.0065
6.74 0.5162 1.0603 1.0247
6.76 0.5265 1.0754 1.0427
6.78 0.5383 1.0914 1.0611
6.80 0.5526 1.1083 1.0804
6.82 0.5707 1.1263 1.1014
6.84 0.5933 1.1463 1.1244
6.86 0.6205 1.1693 1.1499
6.88 0.6518 1.1964 1.1778
6.90 0.6863 1.2284 1.2080
6.92 0.7225 1.2650 1.2399
6.94 0.7588 1.3056 1.2730
6.96 0.7939 1.3491 1.3067
6.98 0.8267 1.3940 1.3409
7.00 0.8570 1.4390 1.3759
7.02 0.8852 1.4834 1.4120
7.04 0.9123 1.5269 1.4496
7.06 0.9401 1.5697 1.4895
7.08 0.9703 1.6121 1.5319
7.10 1.0045 1.6541 1.5769
7.12 1.0437 1.6956 1.6244
7.14 1.0881 1.7355 1.6739
7.16 1.1380 1.7726 1.7245
7.18 1.1934 1.8056 1.7751
7.20 1.2545 1.8340 1.8245
7.22 1.3214 1.8578 1.8718
7.24 1.3938 1.8778 1.9160
7.26 1.4709 1.8954 1.9568
7.28 1.5509 1.9120 1.9940
7.30 1.6316 1.9290 2.0278
7.32 1.7102 1.9474 2.0588
7.34 1.7840 1.9677 2.0876
7.36 1.8509 1.9903 2.1153
7.38 1.9097 2.0152 2.1425
7.40 1.9603 2.0423 2.1695
7.42 2.0033 2.0712 2.1961
7.44 2.0403 2.1013 2.2213
7.46 2.0733 2.1321 2.2441
7.48 2.1050 2.1627 2.2633
7.50 2.1383 2.1926 2.2781
7.52 2.1760 2.2210 2.2883
7.54 2.2204 2.2472 2.2946
7.56 2.2728 2.2710 2.2978
7.58 2.3334 2.2919 2.2997
7.60 2.4014 2.3102 2.3015
7.62 2.4755 2.3266 2.3044
7.64 2.5542 2.3420 2.3092
7.66 2.6366 2.3575 2.3163
7.68 2.7218 2.3737 2.3254
7.70 2.8088 2.3907 2.3363
7.72 2.8963 2.4078 2.3484
7.74 2.9821 2.4237 2.3608
7.76 3.0632 2.4371 2.3727
7.78 3.1362 2.4470 2.3829
7.80 3.1979 2.4526 2.3904
7.82 3.2457 2.4538 2.3944
7.84 3.2785 2.4506 2.3941
7.86 3.2966 2.4433 2.3896
7.88 3.3015 2.4322 2.3812
7.90 3.2952 2.4176 2.3697
7.92 3.2801 2.4000 2.3562
7.94 3.2578 2.3801 2.3422
7.96 3.2299 2.3584 2.3290
7.98 3.1973 2.3358 2.3176
8.00 3.1611 2.3129 2.3087
8.02 3.1221 2.2903 2.3025
8.04 3.0808 2.2686 2.2985
8.06 3.0376 2.2483 2.2960
8.08 2.9930 2.2298 2.2939
8.10 2.9472 2.2137 2.2911
8.12 2.9010 2.2001 2.2870
8.14 2.8550 2.1889 2.2813
8.16 2.8097 2.1798 2.2742
8.18 2.7654 2.1723 2.2660
8.20 2.7223 2.1657 2.2572
8.22 2.6802 2.1595 2.2481
8.24 2.6392 2.1532 2.2391
8.26 2.5995 2.1466 2.2298
8.28 2.5614 2.1394 2.2201
8.30 2.5253 2.1314 2.2094
8.32 2.4910 2.1223 2.1973
8.34 2.4582 2.1117 2.1832
8.36 2.4265 2.0994 2.1671
8.38 2.3950 2.0854 2.1488
8.40 2.3630 2.0702 2.1285
8.42 2.3300 2.0543 2.1065
8.44 2.2959 2.0382 2.0833
8.46 2.2607 2.0221 2.0594
8.48 2.2247 2.0057 2.0351
8.50 2.1885 1.9883 2.0108
8.52 2.1525 1.9692 1.9867
8.54 2.1174 1.9480 1.9627
8.56 2.0836 1.9247 1.9389
8.58 2.0515 1.9000 1.9153
8.60 2.0210 1.8749 1.8921
8.62 1.9918 1.8506 1.8695
8.64 1.9630 1.8283 1.8479
8.66 1.9334 1.8085 1.8276
8.68 1.9016 1.7914 1.8087
8.70 1.8663 1.7766 1.7910
8.72 1.8268 1.7630 1.7740
8.74 1.7829 1.7496 1.7574
8.76 1.7353 1.7353 1.7411
8.78 1.6851 1.7194 1.7254
8.80 1.6339 1.7017 1.7106
8.82 1.5834 1.6822 1.6975
8.84 1.5350 1.6618 1.6864
8.86 1.4903 1.6408 1.6773
8.88 1.4503 1.6200 1.6695
8.90 1.4161 1.5996 1.6621
8.92 1.3882 1.5796 1.6544
8.94 1.3672 1.5599 1.6456
8.96 1.3529 1.5408 1.6357
8.98 1.3446 1.5225 1.6249
9.00 1.3411 1.5057 1.6136
9.02 1.3407 1.4909 1.6021
9.04 1.3416 1.4787 1.5903
9.06 1.3421 1.4694 1.5779
9.08 1.3410 1.4626 1.5648
9.10 1.3380 1.4579 1.5509
9.12 1.3330 1.4547 1.5366
9.14 1.3258 1.4522 1.5226
9.16 1.3163 1.4499 1.5097
9.18 1.3043 1.4475 1.4989
9.20 1.2898 1.4448 1.4906
9.22 1.2736 1.4419 1.4851
9.24 1.2569 1.4392 1.4821
9.26 1.2413 1.4371 1.4812
9.28 1.2284 1.4363 1.4816
9.30 1.2190 1.4371 1.4824
9.32 1.2134 1.4398 1.4829
9.34 1.2114 1.4444 1.4827
9.36 1.2122 1.4507 1.4815
9.38 1.2155 1.4581 1.4795
9.40 1.2207 1.4662 1.4771
9.42 1.2279 1.4747 1.4750
9.44 1.2370 1.4835 1.4742
9.46 1.2481 1.4924 1.4753
9.48 1.2611 1.5012 1.4793
9.50 1.2758 1.5100 1.4864
```

Each is summed from zero, a row standing for 0.01 eV on either side, and the table gives the photon energy by which the area reaches each value. Areas are used since the mesh leaves spikes in the curve itself.

| Area under ε₂ from zero (eV) | Reached at rest by (eV) | At 300 K, pattern 1 (eV) | At 300 K, pattern 2 (eV) | Shift (meV) |
| --- | --- | --- | --- | --- |
| 0.01 | 6.040 | 5.428 | 5.591 | −530 ± 82 |
| 0.03 | 6.230 | 5.664 | 5.811 | −493 ± 74 |
| 0.1 | 6.509 | 6.023 | 6.123 | −436 ± 50 |
| 0.3 | 6.903 | 6.457 | 6.503 | −423 ± 23 |
| 1 | 7.447 | 7.084 | 7.119 | −346 ± 18 |
| 3 | 8.150 | 8.007 | 8.028 | −133 ± 11 |

The area in each window, in eV, shows how the motion changes the absorption there.

| Window (eV) | At rest | At 300 K |
| --- | --- | --- |
| 4.5 to 5.0 | 0.0000 | 0.0002 ± 0.0001 |
| 5.0 to 5.5 | 0.0000 | 0.0097 ± 0.0042 |
| 5.5 to 6.0 | 0.0075 | 0.0691 ± 0.0102 |
| 6.0 to 6.5 | 0.0892 | 0.2358 ± 0.0025 |
| 6.5 to 7.0 | 0.2788 | 0.5319 ± 0.0079 |
| 7.0 to 7.5 | 0.7347 | 0.9358 ± 0.0077 |
| 7.5 to 8.0 | 1.4382 | 1.1772 ± 0.0073 |
| 8.0 to 8.5 | 1.3232 | 1.0891 ± 0.0162 |
| 8.5 to 9.0 | 0.8688 | 0.8781 ± 0.0082 |
| 9.0 to 9.5 | 0.6370 | 0.7423 ± 0.0120 |

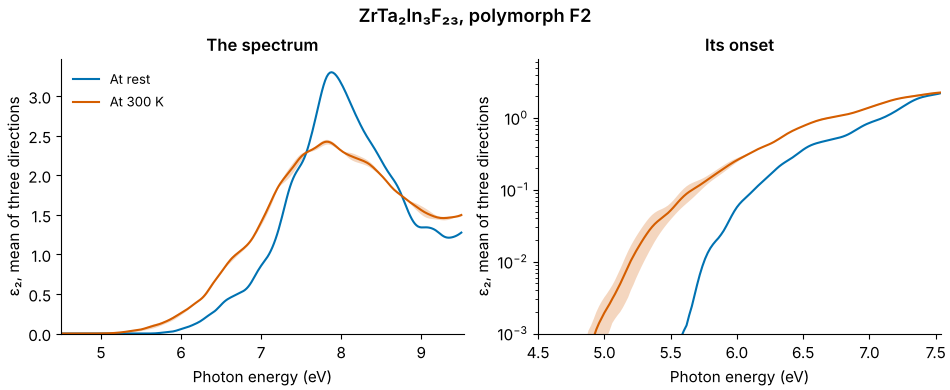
The imaginary part of the permittivity in a supercell of 116 atoms, at rest and displaced as at 300 K, on a linear and a logarithmic scale. The shading spans the two pairs of arrangements. Both curves have the same Gaussian smearing of 0.1 eV.

### Limits

The mesh's least gap at rest is 5.53 eV, against 5.53 eV at the wave vectors where the gap's shift is followed. A mesh this coarse can leave false peaks in either curve, and no finer one was tried.

The smallest areas can follow the smearing's tail and each arrangement's outermost levels, whose least gaps on the mesh are 5.03, 4.77, 4.85 and 5.12 eV. Those depend on the supercell's size, so these shifts aren't the gap's.

Electrons and holes don't interact, the gap is that of r²SCAN+rVV10, and spin–orbit coupling, thermal expansion and polar waves longer than the supercell are left out.

The bars are half the difference between two pairs of arrangements, and at least one in the last digit. They cover sampling alone, and two pairs can agree by chance.

The displacements are those of PET-MAD's harmonic phonons, and DFT's restoring work on them is 1.12 times the harmonic one.

### Wall time and hardware

VASP, r²SCAN+rVV10, self-consistent density and optical spectrum of a supercell of 116 atoms: a median of 111 min of wall time each (88 to 119 over 5 runs, to the nearest minute), on 60 virtual x86-64 CPUs of shared hosts, with one rank on each or on every other one
